# The electronic properties of each polymorph of NaTi3Al3Br4Cl18

The nominal charges in NaTi3Al3Br4Cl18 are Na +1, Ti +4, Al +3, Br -1 and Cl -1. A search with a learned interatomic potential found its low states, of which a few were chosen to stand for the rest. The states were relaxed in DFT (VASP 6.6.1, r²SCAN+rVV10, PAW, a cutoff of 600 eV, no spin-orbit coupling and no U), keeping their symmetry. They were picked by the potential's energies, as the lowest states of the close polymorphs and of some unlike ones, with samples of the orderings, so some low states are left out. The relaxations used a coarser k-mesh than the final energies and bands. A structure is given by its space group, its conventional cell in Å and degrees, and one atom of each site, with its Wyckoff position and fractional coordinates. Wave vectors and meshes refer to the primitive cell that was calculated, which isn't always the one printed. An atom's neighbours are those within 1.2 times the distance of its nearest, with each distance scaled by the two atoms' covalent radii, and any within the sum of those radii.

The states, with their space group (at a looser tolerance than in the listed structures), their energy in meV per atom above the lowest in DFT and in the learned potential, their volume in Å³/atom, and their r²SCAN+rVV10 gap in eV:
F1-1 (one ordering of polymorph F1), P1: 0.0, 0.0, 30.00, 2.81 (5.59 in the hybrid)
F2-1 (one ordering of polymorph F2), P1: +0.1, +0.1, 29.91, 2.78 (5.55 in the hybrid)
F1-216 (an ordering of polymorph F1), P1: +0.6, +0.6, 30.02, 2.89 (5.72 in the hybrid)
F3-1 (one ordering of polymorph F3), P1: +0.8, +1.3, 29.98, 2.91 (5.73 in the hybrid)
F2-251 (an ordering of polymorph F2), P1: +0.9, +0.9, 29.94, 2.97 (5.78 in the hybrid)
F1-383 (an ordering of polymorph F1), P1: +1.0, +0.8, 30.07, 2.94 (5.78 in the hybrid)
F1-533 (an ordering of polymorph F1), P1: +1.1, +1.0, 30.03, 2.96 (5.81 in the hybrid)
S348 (an ordered state), P1: +1.2, +1.9, 29.14, 2.73 (5.46 in the hybrid)
F2-411 (an ordering of polymorph F2), P1: +1.2, +1.3, 29.89, 2.80 (5.60 in the hybrid)
S376 (an ordered state of polymorph S424), P1: +1.3, +2.1, 29.96, 2.96 (5.79 in the hybrid)
S424 (an ordered state), P1: +1.4, +2.3, 29.74, 2.97 (5.80 in the hybrid)
S339 (an ordered state of polymorph S532), P1: +1.4, +1.7, 29.83, 2.96 (5.76 in the hybrid)
S370 (an ordered state), P1: +1.6, +2.1, 29.83, 3.08 (5.92 in the hybrid)
F1-804 (an ordering of polymorph F1), P1: +1.6, +1.4, 30.13, 2.91 (5.73 in the hybrid)
F2-568 (an ordering of polymorph F2), P1: +1.6, +1.9, 30.07, 2.98 (5.83 in the hybrid)
F1-1070 (an ordering of polymorph F1), P1: +1.7, +2.0, 30.10, 2.99 (5.84 in the hybrid)
S338 (an ordered state), P1: +1.7, +1.7, 30.27, 3.07 (5.89 in the hybrid)
F2-679 (an ordering of polymorph F2), P1: +1.8, +2.3, 30.01, 2.95 (5.83 in the hybrid)
S434 (an ordered state), P1: +2.1, +2.4, 30.21, 3.02 (5.89 in the hybrid)
S362 (an ordered state of polymorph S338), P1: +2.1, +2.0, 30.29, 2.88 (5.72 in the hybrid)
F3-168 (an ordering of polymorph F3), P1: +2.2, +2.5, 30.15, 2.85 (5.68 in the hybrid)
S637 (an ordered state of polymorph S424), P1: +2.3, +3.0, 29.95, 2.99 (5.83 in the hybrid)
F2-799 (an ordering of polymorph F2), P1: +2.4, +2.9, 30.05, 2.82 (5.67 in the hybrid)
F3-315 (an ordering of polymorph F3), P1: +2.5, +3.1, 30.21, 3.04 (5.89 in the hybrid)
S532 (an ordered state), P1: +2.6, +2.7, 29.97, 3.07 (5.90 in the hybrid)
F3-652 (an ordering of polymorph F3), P1: +3.9, +4.8, 30.23, 2.81 (5.71 in the hybrid)
F3-552 (an ordering of polymorph F3), P1: +4.0, +4.2, 30.39, 2.83 (5.66 in the hybrid)
F3-751 (an ordering of polymorph F3), P1: +4.4, +5.4, 30.27, 2.94 (5.78 in the hybrid)
F1-SQS (a special quasirandom structure of polymorph F1), P1: +7.1, +8.8, 30.21, 2.78 (5.64 in the hybrid)
The hybrid's share of exact exchange is 1/ε∞. For S338, S348, F1-1070, F1-533, F1-216, F1-804, F1-383, F3-1, F3-751, F3-315, F3-552, F3-168, F3-652, F2-1, F2-799, F2-411, F2-568, F2-251, F2-679, S339, S532, S370, S376, S424, S637, S362 and S434 it was taken from another low structure's ε∞. Any other ordering takes its framework's.

The polymorphs in DFT, with the static energy of the lowest state calculated for each, in meV per atom above the lowest of all and then against the competing mixture:
F1: 0.0, +35.4
F2: +0.1, +35.5
F3: +0.8, +36.2
S348: +1.2, +36.6
S424: +1.3, +36.8
S532: +1.4, +36.9
S370: +1.6, +37.0
S338: +1.7, +37.1
S434: +2.1, +37.5
With the potential's free energies shifted by DFT, the lowest polymorph with DFT and its free energy above the products in meV per atom are F1 at +29.5 at 100 K, F1 at +17.1 at 300 K, F3 at +32.7 at 450 K, F3 at +56.1 at 600 K and F3 at +111.8 at 900 K.

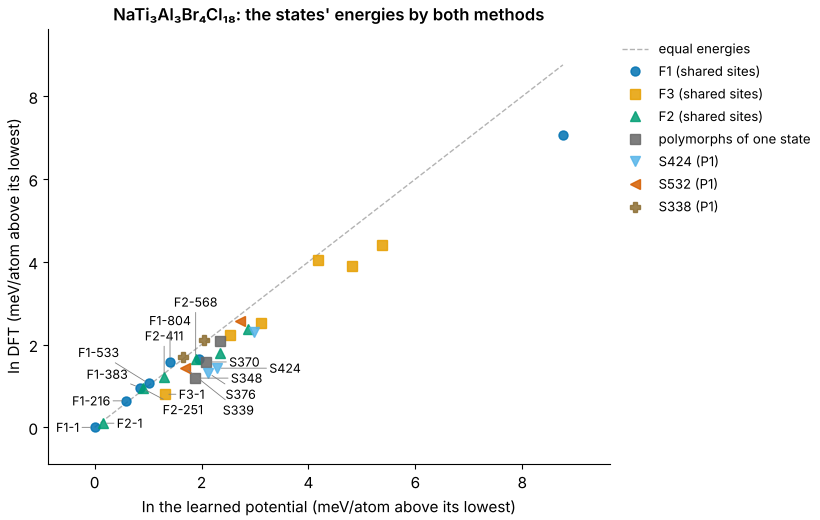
The static energies of the 29 states relaxed in r²SCAN+rVV10 against the learned potential's, by polymorph. Both put F1-1 lowest. After a common shift the two differ by 0.4 meV/atom, as a root mean square.

## Each polymorph's properties

Each polymorph has its own properties, averaged over its own orderings and no others. An ordering's share is the potential's, for all the orderings that it stands for, times the Boltzmann factor of what DFT changes in the energy of its cell. Where one ordering's DFT energy is rough, its polymorph keeps the potential's shares, and DFT moves no weight. An error of 1 meV per atom in a large cell is several kT, so DFT's shares can fall on one ordering by chance, and the average under the potential's own shares follows in brackets. The spread is that over the orderings. The polymorphs' properties are for static structures, with no thermal expansion and no shift of the gap by vibrations.

Polymorph F1 at 100 K: F1-216 66%, F1-1 17%, F1-383 8.2%, F1-533 7.0%. That is 2.1 effective orderings, and DFT moved 6.4% of the weight.
volume: 30.02 Å³/atom, spread 0.02 (30.02)
r²SCAN+rVV10 gap: 2.885 eV, spread 0.043 (2.891)
r²SCAN+rVV10 direct gap: 2.886 eV, spread 0.043 (2.892)
gap in the hybrid: 5.713 eV, spread 0.062 (5.721)
mean inverse hole mass: 0.15 per electron mass, spread 0.08 (0.14)
mean inverse electron mass: 0.06 per electron mass, spread 0.00 (0.06)
framework's ε∞: 2.73, over 17% of the weight

Polymorph F1 at 200 K: F1-216 33%, F1-533 20%, F1-1070 20%, F1-383 15%, F1-804 10%. That is 4.5 effective orderings, and DFT moved 14% of the weight.
volume: 30.05 Å³/atom, spread 0.04 (30.05)
r²SCAN+rVV10 gap: 2.932 eV, spread 0.045 (2.922)
r²SCAN+rVV10 direct gap: 2.933 eV, spread 0.045 (2.923)
gap in the hybrid: 5.770 eV, spread 0.056 (5.759)
mean inverse hole mass: 0.09 per electron mass, spread 0.05 (0.09)
mean inverse electron mass: 0.06 per electron mass, spread 0.01 (0.06)
framework's ε∞: 2.73, over 2.7% of the weight

Polymorph F1 at 300 K: F1-1070 47%, F1-533 15%, F1-216 15%, F1-804 13%, F1-383 10%. That is 3.5 effective orderings, and DFT moved 20% of the weight.
volume: 30.08 Å³/atom, spread 0.04 (30.07)
r²SCAN+rVV10 gap: 2.957 eV, spread 0.042 (2.942)
r²SCAN+rVV10 direct gap: 2.958 eV, spread 0.043 (2.943)
gap in the hybrid: 5.797 eV, spread 0.051 (5.779)
mean inverse hole mass: 0.07 per electron mass, spread 0.04 (0.07)
mean inverse electron mass: 0.06 per electron mass, spread 0.01 (0.06)
framework's ε∞: 2.73, over 0.8% of the weight

Polymorph F1 at 450 K: F1-1070 72%, F1-804 10%, F1-533 8.1%, F1-216 5.4%, F1-383 4.5%. That is 1.9 effective orderings, and DFT moved 14% of the weight.
volume: 30.09 Å³/atom, spread 0.03 (30.09)
r²SCAN+rVV10 gap: 2.975 eV, spread 0.034 (2.965)
r²SCAN+rVV10 direct gap: 2.977 eV, spread 0.035 (2.967)
gap in the hybrid: 5.817 eV, spread 0.042 (5.805)
mean inverse hole mass: 0.07 per electron mass, spread 0.03 (0.07)
mean inverse electron mass: 0.06 per electron mass, spread 0.01 (0.06)
framework's ε∞: 2.73, over 0.2% of the weight

Polymorph F1 at 600 K: F1-1070 84%, F1-804 6.6%, F1-533 4.5%, F1-216 2.5%, F1-383 2.4%. That is 1.4 effective orderings, and DFT moved 7.4% of the weight.
volume: 30.09 Å³/atom, spread 0.02 (30.09)
r²SCAN+rVV10 gap: 2.984 eV, spread 0.027 (2.978)
r²SCAN+rVV10 direct gap: 2.985 eV, spread 0.028 (2.980)
gap in the hybrid: 5.826 eV, spread 0.033 (5.820)
mean inverse hole mass: 0.07 per electron mass, spread 0.02 (0.06)
mean inverse electron mass: 0.06 per electron mass, spread 0.01 (0.06)
framework's ε∞: 2.73, over 0.1% of the weight

Polymorph F1 at 750 K: F1-1070 90%, F1-804 4.5%, F1-533 2.7%, F1-383 1.4%, F1-216 1.3%. That is 1.2 effective orderings, and DFT moved 4.0% of the weight.
volume: 30.09 Å³/atom, spread 0.02 (30.09)
r²SCAN+rVV10 gap: 2.988 eV, spread 0.022 (2.985)
r²SCAN+rVV10 direct gap: 2.989 eV, spread 0.022 (2.987)
gap in the hybrid: 5.831 eV, spread 0.027 (5.828)
mean inverse hole mass: 0.07 per electron mass, spread 0.01 (0.06)
mean inverse electron mass: 0.06 per electron mass, spread 0.01 (0.06)
framework's ε∞: 2.73, for under 0.05% of the weight

Polymorph F1 at 900 K: F1-1070 93%, F1-804 3.2%, F1-533 1.8%. That is 1.1 effective orderings, and DFT moved 2.3% of the weight.
volume: 30.10 Å³/atom, spread 0.01 (30.10)
r²SCAN+rVV10 gap: 2.990 eV, spread 0.018 (2.988)
r²SCAN+rVV10 direct gap: 2.992 eV, spread 0.018 (2.990)
gap in the hybrid: 5.833 eV, spread 0.022 (5.832)
mean inverse hole mass: 0.07 per electron mass, spread 0.01 (0.07)
mean inverse electron mass: 0.06 per electron mass, spread 0.00 (0.06)
framework's ε∞: 2.73, for under 0.05% of the weight

Polymorph F1 at 1050 K: F1-1070 95%, F1-804 2.4%, F1-533 1.3%. That is 1.1 effective orderings, and DFT moved 1.4% of the weight.
volume: 30.10 Å³/atom, spread 0.01 (30.10)
r²SCAN+rVV10 gap: 2.991 eV, spread 0.015 (2.990)
r²SCAN+rVV10 direct gap: 2.993 eV, spread 0.016 (2.992)
gap in the hybrid: 5.835 eV, spread 0.019 (5.834)
mean inverse hole mass: 0.07 per electron mass, spread 0.01 (0.07)
mean inverse electron mass: 0.06 per electron mass, spread 0.00 (0.06)
framework's ε∞: 2.73, for under 0.05% of the weight

Polymorph F1 at 1200 K: F1-1070 96%, F1-804 1.8%. That is 1.1 effective orderings, and DFT moved 0.9% of the weight.
volume: 30.10 Å³/atom, spread 0.01 (30.10)
r²SCAN+rVV10 gap: 2.992 eV, spread 0.014 (2.991)
r²SCAN+rVV10 direct gap: 2.994 eV, spread 0.014 (2.993)
gap in the hybrid: 5.836 eV, spread 0.017 (5.835)
mean inverse hole mass: 0.07 per electron mass, spread 0.01 (0.07)
mean inverse electron mass: 0.06 per electron mass, spread 0.00 (0.06)
framework's ε∞: 2.73, for under 0.05% of the weight

Polymorph F1 at 1500 K: F1-1070 98%, F1-804 1.2%. That is 1.1 effective orderings, and DFT moved 0.5% of the weight.
volume: 30.10 Å³/atom, spread 0.01 (30.10)
r²SCAN+rVV10 gap: 2.993 eV, spread 0.011 (2.993)
r²SCAN+rVV10 direct gap: 2.995 eV, spread 0.011 (2.994)
gap in the hybrid: 5.837 eV, spread 0.014 (5.837)
mean inverse hole mass: 0.07 per electron mass, spread 0.01 (0.07)
mean inverse electron mass: 0.06 per electron mass, spread 0.00 (0.06)
framework's ε∞: 2.73, for under 0.05% of the weight

Polymorph F1 at 1800 K: F1-1070 98%. That is 1.0 effective orderings, and DFT moved 0.3% of the weight.
volume: 30.10 Å³/atom, spread 0.01 (30.10)
r²SCAN+rVV10 gap: 2.993 eV, spread 0.009 (2.993)
r²SCAN+rVV10 direct gap: 2.995 eV, spread 0.009 (2.995)
gap in the hybrid: 5.838 eV, spread 0.012 (5.837)
mean inverse hole mass: 0.07 per electron mass, spread 0.01 (0.07)
mean inverse electron mass: 0.06 per electron mass, spread 0.00 (0.06)
framework's ε∞: 2.73, for under 0.05% of the weight

Polymorph F2 at 100 K: F2-251 44%, F2-1 42%, F2-411 12%, F2-568 2.0%. That is 2.6 effective orderings, and DFT moved 17% of the weight.
volume: 29.93 Å³/atom, spread 0.03 (29.93)
r²SCAN+rVV10 gap: 2.869 eV, spread 0.095 (2.897)
r²SCAN+rVV10 direct gap: 2.893 eV, spread 0.081 (2.917)
gap in the hybrid: 5.663 eV, spread 0.111 (5.694)
mean inverse hole mass: 0.19 per electron mass, spread 0.10 (0.17)
mean inverse electron mass: 0.08 per electron mass, spread 0.00 (0.08)

Polymorph F2 at 200 K: F2-251 37%, F2-411 31%, F2-568 15%, F2-1 6.7%, F2-799 5.6%. That is 3.8 effective orderings, and DFT moved 17% of the weight.
volume: 29.95 Å³/atom, spread 0.06 (29.94)
r²SCAN+rVV10 gap: 2.898 eV, spread 0.087 (2.906)
r²SCAN+rVV10 direct gap: 2.912 eV, spread 0.090 (2.917)
gap in the hybrid: 5.713 eV, spread 0.102 (5.714)
mean inverse hole mass: 0.13 per electron mass, spread 0.06 (0.13)
mean inverse electron mass: 0.08 per electron mass, spread 0.01 (0.08)

Polymorph F2 at 300 K: F2-411 26%, F2-799 23%, F2-251 22%, F2-568 18%, F2-679 8.4%. That is 4.8 effective orderings, and DFT moved 19% of the weight.
volume: 29.98 Å³/atom, spread 0.07 (29.96)
r²SCAN+rVV10 gap: 2.888 eV, spread 0.084 (2.895)
r²SCAN+rVV10 direct gap: 2.904 eV, spread 0.088 (2.908)
gap in the hybrid: 5.716 eV, spread 0.095 (5.713)
mean inverse hole mass: 0.13 per electron mass, spread 0.06 (0.13)
mean inverse electron mass: 0.08 per electron mass, spread 0.01 (0.08)

Polymorph F2 at 450 K: F2-799 51%, F2-411 16%, F2-568 14%, F2-251 10%, F2-679 7.6%. That is 3.1 effective orderings, and DFT moved 15% of the weight.
volume: 30.01 Å³/atom, spread 0.06 (29.99)
r²SCAN+rVV10 gap: 2.864 eV, spread 0.075 (2.873)
r²SCAN+rVV10 direct gap: 2.885 eV, spread 0.078 (2.891)
gap in the hybrid: 5.705 eV, spread 0.081 (5.706)
mean inverse hole mass: 0.14 per electron mass, spread 0.05 (0.14)
mean inverse electron mass: 0.08 per electron mass, spread 0.01 (0.08)

Polymorph F2 at 600 K: F2-799 70%, F2-411 10%, F2-568 9.4%, F2-251 5.5%, F2-679 5.5%. That is 2.0 effective orderings, and DFT moved 8.9% of the weight.
volume: 30.02 Å³/atom, spread 0.05 (30.02)
r²SCAN+rVV10 gap: 2.847 eV, spread 0.064 (2.853)
r²SCAN+rVV10 direct gap: 2.870 eV, spread 0.065 (2.874)
gap in the hybrid: 5.694 eV, spread 0.067 (5.696)
mean inverse hole mass: 0.15 per electron mass, spread 0.05 (0.15)
mean inverse electron mass: 0.08 per electron mass, spread 0.01 (0.08)

Polymorph F2 at 750 K: F2-799 80%, F2-568 6.4%, F2-411 6.0%, F2-679 3.9%, F2-251 3.2%. That is 1.5 effective orderings, and DFT moved 5.0% of the weight.
volume: 30.03 Å³/atom, spread 0.04 (30.03)
r²SCAN+rVV10 gap: 2.837 eV, spread 0.054 (2.840)
r²SCAN+rVV10 direct gap: 2.861 eV, spread 0.055 (2.863)
gap in the hybrid: 5.687 eV, spread 0.055 (5.688)
mean inverse hole mass: 0.16 per electron mass, spread 0.04 (0.16)
mean inverse electron mass: 0.08 per electron mass, spread 0.01 (0.08)

Polymorph F2 at 900 K: F2-799 86%, F2-568 4.5%, F2-411 4.0%, F2-679 2.8%, F2-251 2.1%. That is 1.3 effective orderings, and DFT moved 3.0% of the weight.
volume: 30.04 Å³/atom, spread 0.03 (30.03)
r²SCAN+rVV10 gap: 2.831 eV, spread 0.046 (2.833)
r²SCAN+rVV10 direct gap: 2.855 eV, spread 0.046 (2.857)
gap in the hybrid: 5.682 eV, spread 0.047 (5.683)
mean inverse hole mass: 0.17 per electron mass, spread 0.04 (0.17)
mean inverse electron mass: 0.08 per electron mass, spread 0.01 (0.08)

Polymorph F2 at 1050 K: F2-799 90%, F2-568 3.3%, F2-411 2.9%, F2-679 2.1%, F2-251 1.4%. That is 1.2 effective orderings, and DFT moved 1.9% of the weight.
volume: 30.04 Å³/atom, spread 0.03 (30.04)
r²SCAN+rVV10 gap: 2.827 eV, spread 0.040 (2.828)
r²SCAN+rVV10 direct gap: 2.852 eV, spread 0.040 (2.853)
gap in the hybrid: 5.680 eV, spread 0.040 (5.680)
mean inverse hole mass: 0.17 per electron mass, spread 0.03 (0.17)
mean inverse electron mass: 0.08 per electron mass, spread 0.00 (0.08)

Polymorph F2 at 1200 K: F2-799 92%, F2-568 2.6%, F2-411 2.2%, F2-679 1.7%, F2-251 1.1%. That is 1.2 effective orderings, and DFT moved 1.2% of the weight.
volume: 30.04 Å³/atom, spread 0.03 (30.04)
r²SCAN+rVV10 gap: 2.825 eV, spread 0.035 (2.825)
r²SCAN+rVV10 direct gap: 2.850 eV, spread 0.035 (2.850)
gap in the hybrid: 5.678 eV, spread 0.036 (5.678)
mean inverse hole mass: 0.17 per electron mass, spread 0.03 (0.17)
mean inverse electron mass: 0.08 per electron mass, spread 0.00 (0.08)

Polymorph F2 at 1500 K: F2-799 95%, F2-568 1.7%, F2-411 1.4%, F2-679 1.1%. That is 1.1 effective orderings, and DFT moved 0.6% of the weight.
volume: 30.04 Å³/atom, spread 0.02 (30.04)
r²SCAN+rVV10 gap: 2.822 eV, spread 0.029 (2.822)
r²SCAN+rVV10 direct gap: 2.847 eV, spread 0.029 (2.848)
gap in the hybrid: 5.676 eV, spread 0.029 (5.676)
mean inverse hole mass: 0.17 per electron mass, spread 0.02 (0.17)
mean inverse electron mass: 0.08 per electron mass, spread 0.00 (0.08)

Polymorph F2 at 1800 K: F2-799 96%, F2-568 1.3%, F2-411 1.0%. That is 1.1 effective orderings, and DFT moved 0.4% of the weight.
volume: 30.04 Å³/atom, spread 0.02 (30.04)
r²SCAN+rVV10 gap: 2.821 eV, spread 0.025 (2.821)
r²SCAN+rVV10 direct gap: 2.846 eV, spread 0.025 (2.846)
gap in the hybrid: 5.675 eV, spread 0.025 (5.675)
mean inverse hole mass: 0.17 per electron mass, spread 0.02 (0.17)
mean inverse electron mass: 0.08 per electron mass, spread 0.00 (0.08)

Polymorph F3 at 100 K: F3-1 83%, F3-168 12%, F3-315 4.4%. That is 1.4 effective orderings, and DFT moved 23% of the weight.
volume: 30.01 Å³/atom, spread 0.07 (30.05)
r²SCAN+rVV10 gap: 2.907 eV, spread 0.034 (2.890)
r²SCAN+rVV10 direct gap: 2.913 eV, spread 0.034 (2.896)
gap in the hybrid: 5.729 eV, spread 0.039 (5.713)
mean inverse hole mass: 0.12 per electron mass, spread 0.01 (0.11)
mean inverse electron mass: 0.02 per electron mass, spread 0.00 (0.02)

Polymorph F3 at 200 K: F3-315 49%, F3-168 35%, F3-1 9.4%, F3-652 3.6%, F3-552 1.8%. That is 2.7 effective orderings, and DFT moved 23% of the weight.
volume: 30.17 Å³/atom, spread 0.07 (30.17)
r²SCAN+rVV10 gap: 2.945 eV, spread 0.092 (2.911)
r²SCAN+rVV10 direct gap: 2.951 eV, spread 0.093 (2.917)
gap in the hybrid: 5.787 eV, spread 0.102 (5.747)
mean inverse hole mass: 0.11 per electron mass, spread 0.02 (0.10)
mean inverse electron mass: 0.02 per electron mass, spread 0.00 (0.02)

Polymorph F3 at 300 K: F3-315 44%, F3-168 21%, F3-652 14%, F3-751 13%, F3-552 6.7%. That is 3.6 effective orderings, and DFT moved 21% of the weight.
volume: 30.22 Å³/atom, spread 0.07 (30.22)
r²SCAN+rVV10 gap: 2.938 eV, spread 0.095 (2.922)
r²SCAN+rVV10 direct gap: 2.943 eV, spread 0.097 (2.927)
gap in the hybrid: 5.788 eV, spread 0.097 (5.764)
mean inverse hole mass: 0.10 per electron mass, spread 0.03 (0.10)
mean inverse electron mass: 0.02 per electron mass, spread 0.01 (0.02)

Polymorph F3 at 450 K: F3-751 41%, F3-315 23%, F3-652 18%, F3-552 9.2%, F3-168 8.2%. That is 3.7 effective orderings, and DFT moved 21% of the weight.
volume: 30.25 Å³/atom, spread 0.06 (30.26)
r²SCAN+rVV10 gap: 2.922 eV, spread 0.082 (2.914)
r²SCAN+rVV10 direct gap: 2.926 eV, spread 0.085 (2.919)
gap in the hybrid: 5.773 eV, spread 0.078 (5.761)
mean inverse hole mass: 0.09 per electron mass, spread 0.03 (0.09)
mean inverse electron mass: 0.02 per electron mass, spread 0.01 (0.02)

Polymorph F3 at 600 K: F3-751 61%, F3-652 15%, F3-315 12%, F3-552 7.9%, F3-168 3.8%. That is 2.4 effective orderings, and DFT moved 14% of the weight.
volume: 30.26 Å³/atom, spread 0.05 (30.27)
r²SCAN+rVV10 gap: 2.922 eV, spread 0.069 (2.916)
r²SCAN+rVV10 direct gap: 2.926 eV, spread 0.071 (2.920)
gap in the hybrid: 5.771 eV, spread 0.062 (5.762)
mean inverse hole mass: 0.09 per electron mass, spread 0.02 (0.09)
mean inverse electron mass: 0.02 per electron mass, spread 0.00 (0.02)

Polymorph F3 at 750 K: F3-751 73%, F3-652 12%, F3-315 7.2%, F3-552 6.2%, F3-168 2.0%. That is 1.8 effective orderings, and DFT moved 8.7% of the weight.
volume: 30.27 Å³/atom, spread 0.04 (30.27)
r²SCAN+rVV10 gap: 2.925 eV, spread 0.058 (2.921)
r²SCAN+rVV10 direct gap: 2.930 eV, spread 0.060 (2.925)
gap in the hybrid: 5.772 eV, spread 0.051 (5.766)
mean inverse hole mass: 0.09 per electron mass, spread 0.02 (0.09)
mean inverse electron mass: 0.02 per electron mass, spread 0.00 (0.02)

Polymorph F3 at 900 K: F3-751 80%, F3-652 9.3%, F3-552 4.9%, F3-315 4.7%, F3-168 1.2%. That is 1.5 effective orderings, and DFT moved 5.5% of the weight.
volume: 30.27 Å³/atom, spread 0.03 (30.27)
r²SCAN+rVV10 gap: 2.929 eV, spread 0.051 (2.925)
r²SCAN+rVV10 direct gap: 2.933 eV, spread 0.053 (2.930)
gap in the hybrid: 5.774 eV, spread 0.044 (5.770)
mean inverse hole mass: 0.09 per electron mass, spread 0.02 (0.09)
mean inverse electron mass: 0.02 per electron mass, spread 0.00 (0.02)

Polymorph F3 at 1050 K: F3-751 85%, F3-652 7.4%, F3-552 3.9%, F3-315 3.3%. That is 1.4 effective orderings, and DFT moved 3.7% of the weight.
volume: 30.27 Å³/atom, spread 0.03 (30.27)
r²SCAN+rVV10 gap: 2.932 eV, spread 0.045 (2.929)
r²SCAN+rVV10 direct gap: 2.936 eV, spread 0.047 (2.933)
gap in the hybrid: 5.776 eV, spread 0.038 (5.773)
mean inverse hole mass: 0.09 per electron mass, spread 0.02 (0.09)
mean inverse electron mass: 0.02 per electron mass, spread 0.00 (0.02)

Polymorph F3 at 1200 K: F3-751 88%, F3-652 6.1%, F3-552 3.2%, F3-315 2.4%. That is 1.3 effective orderings, and DFT moved 2.6% of the weight.
volume: 30.27 Å³/atom, spread 0.03 (30.27)
r²SCAN+rVV10 gap: 2.933 eV, spread 0.041 (2.932)
r²SCAN+rVV10 direct gap: 2.938 eV, spread 0.042 (2.936)
gap in the hybrid: 5.777 eV, spread 0.035 (5.775)
mean inverse hole mass: 0.09 per electron mass, spread 0.02 (0.09)
mean inverse electron mass: 0.02 per electron mass, spread 0.00 (0.02)

Polymorph F3 at 1500 K: F3-751 91%, F3-652 4.4%, F3-552 2.4%, F3-315 1.5%. That is 1.2 effective orderings, and DFT moved 1.5% of the weight.
volume: 30.27 Å³/atom, spread 0.02 (30.27)
r²SCAN+rVV10 gap: 2.936 eV, spread 0.035 (2.935)
r²SCAN+rVV10 direct gap: 2.941 eV, spread 0.036 (2.940)
gap in the hybrid: 5.779 eV, spread 0.029 (5.777)
mean inverse hole mass: 0.09 per electron mass, spread 0.01 (0.09)
mean inverse electron mass: 0.02 per electron mass, spread 0.00 (0.02)

Polymorph F3 at 1800 K: F3-751 93%, F3-652 3.5%, F3-552 1.9%, F3-315 1.1%. That is 1.1 effective orderings, and DFT moved 0.9% of the weight.
volume: 30.27 Å³/atom, spread 0.02 (30.27)
r²SCAN+rVV10 gap: 2.938 eV, spread 0.031 (2.937)
r²SCAN+rVV10 direct gap: 2.942 eV, spread 0.032 (2.942)
gap in the hybrid: 5.780 eV, spread 0.025 (5.779)
mean inverse hole mass: 0.09 per electron mass, spread 0.01 (0.09)
mean inverse electron mass: 0.02 per electron mass, spread 0.00 (0.02)

Polymorph S348, which is taken as one ordered structure:
volume: 29.14 Å³/atom
r²SCAN+rVV10 gap: 2.725 eV
r²SCAN+rVV10 direct gap: 2.725 eV
gap in the hybrid: 5.457 eV
mean inverse hole mass: 0.26 per electron mass
mean inverse electron mass: 0.09 per electron mass

Polymorph S424 at 100 K, from its state S376 alone, its lowest in free energy:
volume: 29.96 Å³/atom
r²SCAN+rVV10 gap: 2.955 eV
r²SCAN+rVV10 direct gap: 3.000 eV
gap in the hybrid: 5.791 eV
mean inverse hole mass: 0.14 per electron mass
mean inverse electron mass: 0.07 per electron mass

Polymorph S424 at 200 K, from its state S424 alone, its lowest in free energy:
volume: 29.74 Å³/atom
r²SCAN+rVV10 gap: 2.970 eV
r²SCAN+rVV10 direct gap: 2.977 eV
gap in the hybrid: 5.802 eV
mean inverse hole mass: 0.04 per electron mass
mean inverse electron mass: 0.08 per electron mass

Polymorph S424 at 300 K, from its state S424 alone, its lowest in free energy:
volume: 29.74 Å³/atom
r²SCAN+rVV10 gap: 2.970 eV
r²SCAN+rVV10 direct gap: 2.977 eV
gap in the hybrid: 5.802 eV
mean inverse hole mass: 0.04 per electron mass
mean inverse electron mass: 0.08 per electron mass

Polymorph S424 at 450 K, from its state S424 alone, its lowest in free energy:
volume: 29.74 Å³/atom
r²SCAN+rVV10 gap: 2.970 eV
r²SCAN+rVV10 direct gap: 2.977 eV
gap in the hybrid: 5.802 eV
mean inverse hole mass: 0.04 per electron mass
mean inverse electron mass: 0.08 per electron mass

Polymorph S424 at 600 K, from its state S637 alone, its lowest in free energy:
volume: 29.95 Å³/atom
r²SCAN+rVV10 gap: 2.987 eV
r²SCAN+rVV10 direct gap: 2.990 eV
gap in the hybrid: 5.825 eV
mean inverse hole mass: 0.06 per electron mass
mean inverse electron mass: 0.05 per electron mass

Polymorph S424 at 750 K, from its state S637 alone, its lowest in free energy:
volume: 29.95 Å³/atom
r²SCAN+rVV10 gap: 2.987 eV
r²SCAN+rVV10 direct gap: 2.990 eV
gap in the hybrid: 5.825 eV
mean inverse hole mass: 0.06 per electron mass
mean inverse electron mass: 0.05 per electron mass

Polymorph S424 at 900 K, from its state S637 alone, its lowest in free energy:
volume: 29.95 Å³/atom
r²SCAN+rVV10 gap: 2.987 eV
r²SCAN+rVV10 direct gap: 2.990 eV
gap in the hybrid: 5.825 eV
mean inverse hole mass: 0.06 per electron mass
mean inverse electron mass: 0.05 per electron mass

Polymorph S424 at 1050 K, from its state S637 alone, its lowest in free energy:
volume: 29.95 Å³/atom
r²SCAN+rVV10 gap: 2.987 eV
r²SCAN+rVV10 direct gap: 2.990 eV
gap in the hybrid: 5.825 eV
mean inverse hole mass: 0.06 per electron mass
mean inverse electron mass: 0.05 per electron mass

Polymorph S424 at 1200 K, from its state S637 alone, its lowest in free energy:
volume: 29.95 Å³/atom
r²SCAN+rVV10 gap: 2.987 eV
r²SCAN+rVV10 direct gap: 2.990 eV
gap in the hybrid: 5.825 eV
mean inverse hole mass: 0.06 per electron mass
mean inverse electron mass: 0.05 per electron mass

Polymorph S424 at 1500 K, from its state S637 alone, its lowest in free energy:
volume: 29.95 Å³/atom
r²SCAN+rVV10 gap: 2.987 eV
r²SCAN+rVV10 direct gap: 2.990 eV
gap in the hybrid: 5.825 eV
mean inverse hole mass: 0.06 per electron mass
mean inverse electron mass: 0.05 per electron mass

Polymorph S424 at 1800 K, from its state S637 alone, its lowest in free energy:
volume: 29.95 Å³/atom
r²SCAN+rVV10 gap: 2.987 eV
r²SCAN+rVV10 direct gap: 2.990 eV
gap in the hybrid: 5.825 eV
mean inverse hole mass: 0.06 per electron mass
mean inverse electron mass: 0.05 per electron mass

Polymorph S532 at 100 K, from its state S339 alone, its lowest in free energy:
volume: 29.83 Å³/atom
r²SCAN+rVV10 gap: 2.960 eV
r²SCAN+rVV10 direct gap: 3.002 eV
gap in the hybrid: 5.764 eV
mean inverse hole mass: 0.29 per electron mass
mean inverse electron mass: 0.09 per electron mass

Polymorph S532 at 200 K, from its state S339 alone, its lowest in free energy:
volume: 29.83 Å³/atom
r²SCAN+rVV10 gap: 2.960 eV
r²SCAN+rVV10 direct gap: 3.002 eV
gap in the hybrid: 5.764 eV
mean inverse hole mass: 0.29 per electron mass
mean inverse electron mass: 0.09 per electron mass

Polymorph S532 at 300 K, from its state S339 alone, its lowest in free energy:
volume: 29.83 Å³/atom
r²SCAN+rVV10 gap: 2.960 eV
r²SCAN+rVV10 direct gap: 3.002 eV
gap in the hybrid: 5.764 eV
mean inverse hole mass: 0.29 per electron mass
mean inverse electron mass: 0.09 per electron mass

Polymorph S532 at 450 K, from its state S532 alone, its lowest in free energy:
volume: 29.97 Å³/atom
r²SCAN+rVV10 gap: 3.074 eV
r²SCAN+rVV10 direct gap: 3.108 eV
gap in the hybrid: 5.903 eV
mean inverse hole mass: 0.10 per electron mass
mean inverse electron mass: 0.09 per electron mass

Polymorph S532 at 600 K, from its state S532 alone, its lowest in free energy:
volume: 29.97 Å³/atom
r²SCAN+rVV10 gap: 3.074 eV
r²SCAN+rVV10 direct gap: 3.108 eV
gap in the hybrid: 5.903 eV
mean inverse hole mass: 0.10 per electron mass
mean inverse electron mass: 0.09 per electron mass

Polymorph S532 at 750 K, from its state S532 alone, its lowest in free energy:
volume: 29.97 Å³/atom
r²SCAN+rVV10 gap: 3.074 eV
r²SCAN+rVV10 direct gap: 3.108 eV
gap in the hybrid: 5.903 eV
mean inverse hole mass: 0.10 per electron mass
mean inverse electron mass: 0.09 per electron mass

Polymorph S532 at 900 K, from its state S532 alone, its lowest in free energy:
volume: 29.97 Å³/atom
r²SCAN+rVV10 gap: 3.074 eV
r²SCAN+rVV10 direct gap: 3.108 eV
gap in the hybrid: 5.903 eV
mean inverse hole mass: 0.10 per electron mass
mean inverse electron mass: 0.09 per electron mass

Polymorph S532 at 1050 K, from its state S532 alone, its lowest in free energy:
volume: 29.97 Å³/atom
r²SCAN+rVV10 gap: 3.074 eV
r²SCAN+rVV10 direct gap: 3.108 eV
gap in the hybrid: 5.903 eV
mean inverse hole mass: 0.10 per electron mass
mean inverse electron mass: 0.09 per electron mass

Polymorph S532 at 1200 K, from its state S532 alone, its lowest in free energy:
volume: 29.97 Å³/atom
r²SCAN+rVV10 gap: 3.074 eV
r²SCAN+rVV10 direct gap: 3.108 eV
gap in the hybrid: 5.903 eV
mean inverse hole mass: 0.10 per electron mass
mean inverse electron mass: 0.09 per electron mass

Polymorph S532 at 1500 K, from its state S532 alone, its lowest in free energy:
volume: 29.97 Å³/atom
r²SCAN+rVV10 gap: 3.074 eV
r²SCAN+rVV10 direct gap: 3.108 eV
gap in the hybrid: 5.903 eV
mean inverse hole mass: 0.10 per electron mass
mean inverse electron mass: 0.09 per electron mass

Polymorph S532 at 1800 K, from its state S532 alone, its lowest in free energy:
volume: 29.97 Å³/atom
r²SCAN+rVV10 gap: 3.074 eV
r²SCAN+rVV10 direct gap: 3.108 eV
gap in the hybrid: 5.903 eV
mean inverse hole mass: 0.10 per electron mass
mean inverse electron mass: 0.09 per electron mass

Polymorph S370, which is taken as one ordered structure:
volume: 29.83 Å³/atom
r²SCAN+rVV10 gap: 3.081 eV
r²SCAN+rVV10 direct gap: 3.088 eV
gap in the hybrid: 5.924 eV
mean inverse hole mass: 0.13 per electron mass
mean inverse electron mass: 0.08 per electron mass

Polymorph S338 at 100 K, from its state S338 alone, its lowest in free energy:
volume: 30.27 Å³/atom
r²SCAN+rVV10 gap: 3.066 eV
r²SCAN+rVV10 direct gap: 3.075 eV
gap in the hybrid: 5.892 eV
mean inverse hole mass: 0.07 per electron mass
mean inverse electron mass: 0.08 per electron mass

Polymorph S338 at 200 K, from its state S338 alone, its lowest in free energy:
volume: 30.27 Å³/atom
r²SCAN+rVV10 gap: 3.066 eV
r²SCAN+rVV10 direct gap: 3.075 eV
gap in the hybrid: 5.892 eV
mean inverse hole mass: 0.07 per electron mass
mean inverse electron mass: 0.08 per electron mass

Polymorph S338 at 300 K, from its state S338 alone, its lowest in free energy:
volume: 30.27 Å³/atom
r²SCAN+rVV10 gap: 3.066 eV
r²SCAN+rVV10 direct gap: 3.075 eV
gap in the hybrid: 5.892 eV
mean inverse hole mass: 0.07 per electron mass
mean inverse electron mass: 0.08 per electron mass

Polymorph S338 at 450 K, from its state S338 alone, its lowest in free energy:
volume: 30.27 Å³/atom
r²SCAN+rVV10 gap: 3.066 eV
r²SCAN+rVV10 direct gap: 3.075 eV
gap in the hybrid: 5.892 eV
mean inverse hole mass: 0.07 per electron mass
mean inverse electron mass: 0.08 per electron mass

Polymorph S338 at 600 K, from its state S362 alone, its lowest in free energy:
volume: 30.29 Å³/atom
r²SCAN+rVV10 gap: 2.877 eV
r²SCAN+rVV10 direct gap: 2.877 eV
gap in the hybrid: 5.725 eV
mean inverse hole mass: 0.26 per electron mass
mean inverse electron mass: 0.07 per electron mass

Polymorph S338 at 750 K, from its state S362 alone, its lowest in free energy:
volume: 30.29 Å³/atom
r²SCAN+rVV10 gap: 2.877 eV
r²SCAN+rVV10 direct gap: 2.877 eV
gap in the hybrid: 5.725 eV
mean inverse hole mass: 0.26 per electron mass
mean inverse electron mass: 0.07 per electron mass

Polymorph S338 at 900 K, from its state S362 alone, its lowest in free energy:
volume: 30.29 Å³/atom
r²SCAN+rVV10 gap: 2.877 eV
r²SCAN+rVV10 direct gap: 2.877 eV
gap in the hybrid: 5.725 eV
mean inverse hole mass: 0.26 per electron mass
mean inverse electron mass: 0.07 per electron mass

Polymorph S338 at 1050 K, from its state S362 alone, its lowest in free energy:
volume: 30.29 Å³/atom
r²SCAN+rVV10 gap: 2.877 eV
r²SCAN+rVV10 direct gap: 2.877 eV
gap in the hybrid: 5.725 eV
mean inverse hole mass: 0.26 per electron mass
mean inverse electron mass: 0.07 per electron mass

Polymorph S338 at 1200 K, from its state S362 alone, its lowest in free energy:
volume: 30.29 Å³/atom
r²SCAN+rVV10 gap: 2.877 eV
r²SCAN+rVV10 direct gap: 2.877 eV
gap in the hybrid: 5.725 eV
mean inverse hole mass: 0.26 per electron mass
mean inverse electron mass: 0.07 per electron mass

Polymorph S338 at 1500 K, from its state S362 alone, its lowest in free energy:
volume: 30.29 Å³/atom
r²SCAN+rVV10 gap: 2.877 eV
r²SCAN+rVV10 direct gap: 2.877 eV
gap in the hybrid: 5.725 eV
mean inverse hole mass: 0.26 per electron mass
mean inverse electron mass: 0.07 per electron mass

Polymorph S338 at 1800 K, from its state S362 alone, its lowest in free energy:
volume: 30.29 Å³/atom
r²SCAN+rVV10 gap: 2.877 eV
r²SCAN+rVV10 direct gap: 2.877 eV
gap in the hybrid: 5.725 eV
mean inverse hole mass: 0.26 per electron mass
mean inverse electron mass: 0.07 per electron mass

Polymorph S434, which is taken as one ordered structure:
volume: 30.21 Å³/atom
r²SCAN+rVV10 gap: 3.023 eV
r²SCAN+rVV10 direct gap: 3.023 eV
gap in the hybrid: 5.885 eV
mean inverse hole mass: 0.03 per electron mass
mean inverse electron mass: 0.02 per electron mass

The average r²SCAN+rVV10 gap of polymorph F1 at 300 K, as each ordering's share times its value:
F1-1070: 0.4658 × 2.994 = 1.3948
F1-533: 0.1538 × 2.961 = 0.4554
F1-216: 0.1463 × 2.889 = 0.4226
F1-804: 0.1304 × 2.914 = 0.3799
F1-383: 0.0957 × 2.941 = 0.2815
F1-1: 0.0080 × 2.806 = 0.0224
The sum is 2.9567 over shares of 1.0000, which gives 2.957 eV.

The average r²SCAN+rVV10 gap of polymorph F1 at 900 K, as each ordering's share times its value:
F1-1070: 0.9331 × 2.994 = 2.7942
F1-804: 0.0317 × 2.914 = 0.0922
F1-533: 0.0179 × 2.961 = 0.0530
F1-383: 0.0089 × 2.941 = 0.0262
F1-216: 0.0081 × 2.889 = 0.0235
The sum is 2.9891 over shares of 0.9997, which gives 2.990 eV.

The average r²SCAN+rVV10 gap of polymorph F3 at 300 K, as each ordering's share times its value:
F3-315: 0.4382 × 3.037 = 1.3306
F3-168: 0.2076 × 2.847 = 0.5910
F3-652: 0.1374 × 2.810 = 0.3861
F3-751: 0.1330 × 2.944 = 0.3915
F3-552: 0.0667 × 2.830 = 0.1886
F3-1: 0.0172 × 2.909 = 0.0500
The sum is 2.9379 over shares of 1.0000, which gives 2.938 eV.

The average r²SCAN+rVV10 gap of polymorph F3 at 900 K, as each ordering's share times its value:
F3-751: 0.7992 × 2.944 = 2.3525
F3-652: 0.0930 × 2.810 = 0.2615
F3-552: 0.0485 × 2.830 = 0.1373
F3-315: 0.0467 × 3.037 = 0.1418
F3-168: 0.0123 × 2.847 = 0.0352
The sum is 2.9282 over shares of 0.9998, which gives 2.929 eV.

The average r²SCAN+rVV10 gap of polymorph F2 at 300 K, as each ordering's share times its value:
F2-411: 0.2631 × 2.801 = 0.7369
F2-799: 0.2296 × 2.817 = 0.6467
F2-251: 0.2184 × 2.971 = 0.6489
F2-568: 0.1831 × 2.985 = 0.5465
F2-679: 0.0837 × 2.953 = 0.2473
F2-1: 0.0220 × 2.776 = 0.0611
The sum is 2.8874 over shares of 1.0000, which gives 2.888 eV.

The average r²SCAN+rVV10 gap of polymorph F2 at 900 K, as each ordering's share times its value:
F2-799: 0.8650 × 2.817 = 2.4364
F2-568: 0.0449 × 2.985 = 0.1340
F2-411: 0.0403 × 2.801 = 0.1129
F2-679: 0.0282 × 2.953 = 0.0832
F2-251: 0.0207 × 2.971 = 0.0616
F2-1: 0.0009 × 2.776 = 0.0025
The sum is 2.8307 over shares of 1.0000, which gives 2.831 eV.

The mean density of states of polymorph F1 at 300 K, per eV and atom, every 0.2 eV from -8 eV, with each ordering's valence top or Fermi level at 0:
0.00 0.00 0.00 0.00 0.00 0.00 0.00 0.00 0.00 0.00 0.00 0.06 0.25 0.04 0.06 0.25 0.04 0.11 0.22 0.02 0.02 0.25 0.36 0.36 0.57 0.88 1.20 1.41 1.47 1.43 1.54 1.46 1.41 1.44 1.40 1.56 1.57 1.39 0.92 0.69 0.37 0.02 0.00 0.00 0.00 0.00 0.00 0.00 0.00 0.00 0.00 0.00 0.00 0.00 0.10 0.52 0.74 0.69 0.36 0.91 1.33 0.52 0.01 0.00 0.00 0.00 0.00 0.00 0.01 0.03 0.12 0.15 0.20 0.22 0.28 0.24 0.37 0.46 0.43 0.57 0.58 0.42 0.46

The mean density of states of polymorph F1 at 900 K, per eV and atom, every 0.2 eV from -8 eV, with each ordering's valence top or Fermi level at 0:
0.00 0.00 0.00 0.00 0.00 0.00 0.00 0.00 0.00 0.00 0.00 0.03 0.26 0.05 0.03 0.26 0.06 0.07 0.25 0.03 0.01 0.21 0.35 0.34 0.51 0.79 1.15 1.41 1.47 1.39 1.57 1.52 1.39 1.45 1.35 1.52 1.65 1.49 0.97 0.72 0.45 0.02 0.00 0.00 0.00 0.00 0.00 0.00 0.00 0.00 0.00 0.00 0.00 0.00 0.04 0.50 0.61 0.87 0.26 0.84 1.29 0.74 0.03 0.00 0.00 0.00 0.00 0.00 0.01 0.03 0.11 0.15 0.17 0.23 0.27 0.23 0.34 0.47 0.41 0.57 0.58 0.44 0.43

The mean density of states of polymorph F3 at 300 K, per eV and atom, every 0.2 eV from -8 eV, with each ordering's valence top or Fermi level at 0:
0.00 0.00 0.00 0.00 0.00 0.00 0.00 0.00 0.00 0.00 0.00 0.05 0.18 0.11 0.04 0.16 0.14 0.14 0.18 0.04 0.02 0.18 0.36 0.37 0.51 0.87 1.19 1.30 1.38 1.47 1.53 1.50 1.45 1.47 1.48 1.52 1.48 1.35 1.09 0.82 0.38 0.02 0.00 0.00 0.00 0.00 0.00 0.00 0.00 0.00 0.00 0.00 0.00 0.01 0.18 0.38 0.56 0.82 0.64 0.63 0.91 0.85 0.18 0.00 0.00 0.00 0.00 0.00 0.01 0.02 0.07 0.12 0.17 0.24 0.28 0.25 0.35 0.49 0.54 0.53 0.46 0.46 0.45

The mean density of states of polymorph F3 at 900 K, per eV and atom, every 0.2 eV from -8 eV, with each ordering's valence top or Fermi level at 0:
0.00 0.00 0.00 0.00 0.00 0.00 0.00 0.00 0.00 0.00 0.00 0.04 0.23 0.07 0.03 0.19 0.13 0.13 0.19 0.02 0.01 0.20 0.37 0.36 0.49 0.94 1.25 1.30 1.42 1.47 1.57 1.46 1.43 1.44 1.38 1.63 1.50 1.27 1.05 0.84 0.32 0.02 0.00 0.00 0.00 0.00 0.00 0.00 0.00 0.00 0.00 0.00 0.00 0.00 0.17 0.49 0.47 0.90 0.59 0.63 1.00 0.84 0.09 0.00 0.00 0.00 0.00 0.00 0.01 0.03 0.09 0.12 0.20 0.25 0.28 0.22 0.39 0.53 0.54 0.51 0.46 0.44 0.45

The mean density of states of polymorph F2 at 300 K, per eV and atom, every 0.2 eV from -8 eV, with each ordering's valence top or Fermi level at 0:
0.00 0.00 0.00 0.00 0.00 0.00 0.00 0.00 0.00 0.00 0.00 0.09 0.21 0.04 0.10 0.20 0.05 0.15 0.17 0.02 0.04 0.26 0.36 0.37 0.60 0.95 1.27 1.45 1.45 1.50 1.51 1.41 1.43 1.40 1.42 1.52 1.58 1.29 0.96 0.65 0.28 0.01 0.00 0.00 0.00 0.00 0.00 0.00 0.00 0.00 0.00 0.00 0.00 0.01 0.18 0.48 0.90 0.52 0.49 0.95 1.24 0.39 0.01 0.00 0.00 0.00 0.00 0.00 0.01 0.05 0.12 0.15 0.22 0.24 0.25 0.26 0.40 0.44 0.49 0.52 0.51 0.48 0.47

The mean density of states of polymorph F2 at 900 K, per eV and atom, every 0.2 eV from -8 eV, with each ordering's valence top or Fermi level at 0:
0.00 0.00 0.00 0.00 0.00 0.00 0.00 0.00 0.00 0.00 0.00 0.13 0.20 0.01 0.14 0.19 0.02 0.21 0.12 0.00 0.05 0.32 0.36 0.38 0.74 1.04 1.40 1.47 1.42 1.50 1.47 1.38 1.38 1.36 1.53 1.57 1.50 1.17 0.74 0.61 0.30 0.02 0.00 0.00 0.00 0.00 0.00 0.00 0.00 0.00 0.00 0.00 0.00 0.01 0.31 0.49 0.95 0.37 0.64 1.03 1.19 0.18 0.00 0.00 0.00 0.00 0.00 0.00 0.02 0.07 0.15 0.14 0.26 0.24 0.23 0.30 0.43 0.41 0.51 0.51 0.51 0.47 0.47

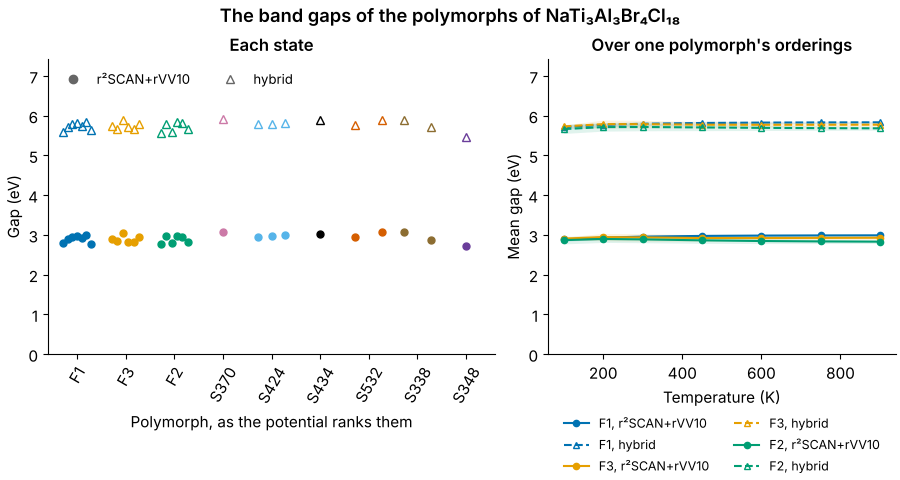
Left, the gaps of each polymorph's states that have DFT, with the hybrid's as triangles; in r²SCAN+rVV10 F1 has 2.78 to 2.99 eV, counting the cell that began quasirandom. Right, each polymorph with shared sites averaged over its own static orderings alone, with their spread shaded. In r²SCAN+rVV10 F1 has 2.96 eV at 300 K and 2.99 at 900 K; F3 has 2.94 eV at 300 K and 2.93 at 900 K; F2 has 2.89 eV at 300 K and 2.83 at 900 K.

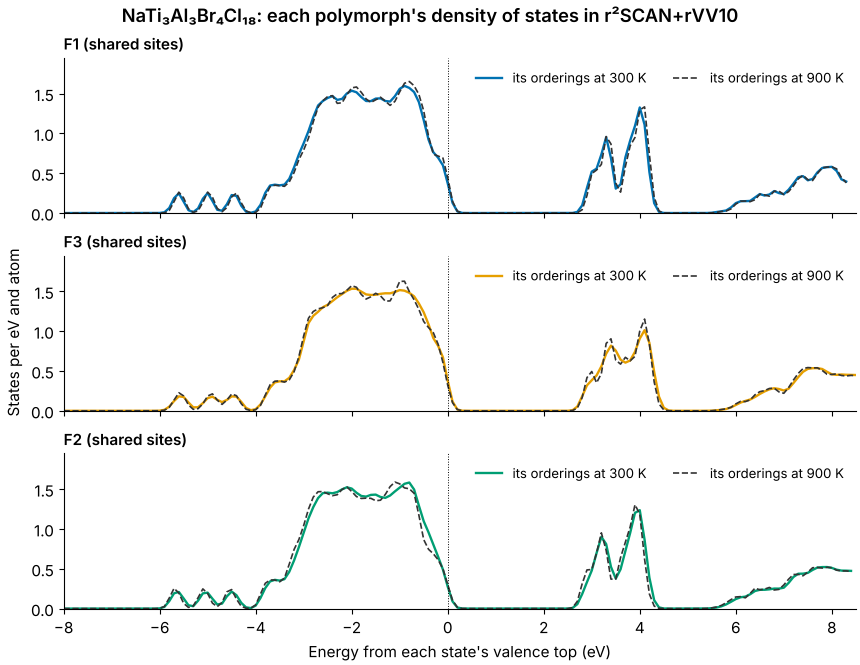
The density of states of F1, F3 and F2, the lowest 3 polymorphs in the potential at 300 K that have DFT. F1, F3 and F2 are each averaged over its own static orderings, as weighted at 300 and 900 K. Each state's valence top is put at 0, and each is smeared by 0.1 eV.
